# The statistical mechanics of GdTlSnS4

The nominal charges in GdTlSnS4 are Gd +3, Tl +1, Sn +4 and S -2. This works out the orderings within each of its polymorphs, which polymorph is lowest at each temperature, and whether it would split into other compounds. These energies come from a learned interatomic potential, not from DFT, and are for static structures at zero pressure. Heights are in meV per atom above the lowest state that the search found. A structure is given by its space group, its conventional cell in Å and degrees, and one atom of each site, with its Wyckoff position and fractional coordinates. Wave vectors and meshes refer to the primitive cell that was calculated, which isn't always the one printed. An atom's neighbours are those within 1.2 times the distance of its nearest, with each distance scaled by the two atoms' covalent radii, and any within the sum of those radii.

## Exchanges

The energy in eV to exchange two atoms and relax, from the cheapest to the dearest exchange tried:
In S1, in a cell of 56 atoms: Sn with Gd, 2.63 to 3.11; Sn with Tl, 0.87 to 1.89; Gd with Tl, 1.74 to 2.44.
In S2, in a cell of 56 atoms: Sn with Gd, 1.85 to 3.12; Sn with Tl, 0.91 to 1.91; Gd with Tl, 1.02 to 1.91.
In S3, in a cell of 56 atoms: Sn with Gd, 2.54 to 2.98; Sn with Tl, 0.88 to 2.25; Gd with Tl, 0.92 to 2.20.
In S4, in a cell of 56 atoms: Sn with Gd, 1.85 to 3.10; Sn with Tl, 0.90 to 2.14; Gd with Tl, 0.93 to 3.79.
In S5, in a cell of 56 atoms: Sn with Gd, 1.83 to 3.07; Sn with Tl, 1.13 to 2.34; Gd with Tl, 1.42 to 3.73.
In S6, in a cell of 56 atoms: Sn with Gd, 1.82 to 2.90; Sn with Tl, 1.17 to 2.42; Gd with Tl, 0.83 to 3.86.
In S7, in a cell of 56 atoms: Sn with Gd, 1.76 to 3.10; Sn with Tl, 0.89 to 2.65; Gd with Tl, 1.05 to 2.18.
In S8, in a cell of 56 atoms: Sn with Gd, 1.84 to 3.04; Sn with Tl, 0.92 to 1.86; Gd with Tl, 0.80 to 3.68.
In S9, in a cell of 56 atoms: Sn with Gd, 2.32 to 3.09; Sn with Tl, 0.67 to 1.71; Gd with Tl, 1.32 to 2.04.
In S10, in a cell of 56 atoms: Sn with Gd, 2.28 to 2.91; Sn with Tl, 0.85 to 1.71; Gd with Tl, 1.32 to 1.95.
In S11, in a cell of 56 atoms: Sn with Gd, 1.71 to 3.10; Sn with Tl, 1.26 to 2.23; Gd with Tl, 1.30 to 3.08.
In S12, in a cell of 56 atoms: Sn with Gd, 1.95 to 3.03; Sn with Tl, 0.76 to 2.02; Gd with Tl, 0.75 to 3.74.

## Competing phases

118 phases of these elements were relaxed in the same potential. They are known or predicted structures, some with an element swapped. The lowest mixture of them with the composition GdTlSnS4, by shares of the atoms, with formation energies in eV per atom:
0.5714 of Gd2SnS5 (Pbam), -1.7014
0.4286 of Tl2SnS3 (Pnma), -0.4655
The mixture's formation energy is -1.1717 and that of the lowest state of GdTlSnS4 is -1.1694 eV per atom, so the crystal lies 2.3 meV/atom above the mixture at 0 K, without zero-point energy. At 0 K in this potential, GdTlSnS4 is unstable against decomposition into Gd2SnS5 and Tl2SnS3. A competing phase that the list lacks would raise that height.

Other phases, with the space group that each started in, its formation energy in eV per atom and its height in meV per atom above that mixture's plane, which isn't unique, as the mixture has fewer phases than elements:
Gd2S3 (Pnma) -2.401, 0
SnS (Pnma) -0.545, 0
GdTlS2 (R-3m) -1.647, +2
SnS (Cmcm) -0.538, +6
Sn2S3 (Pnma) -0.529, +9
Tl2SnS3 (C2/m) -0.453, +13
Tl2Sn2S5 (C2/c) -0.475, +13
SnS2 (P-3m1) -0.520, +15
SnS2 (P63mc) -0.520, +15
SnS2 (Fd-3m) -0.520, +16
Tl4SnS4 (P21/c) -0.427, +16
Tl4Sn5S12 (P-1) -0.476, +19
Tl4SnS4 (Cc) -0.415, +27
GdTl3S3 (P21/m) -1.081, +31
Tl2Sn2S3 (C2/c) -0.446, +35
Gd10S19 (P42/n) -2.105, +36
Gd2S3 (P21/m) -2.362, +39
Tl2SnS3 (P-1) -0.422, +43
Gd5TlS8 (I-4) -2.139, +47
GdS2 (P21/c) -2.031, +56
Gd2S3 (Ia-3) -2.342, +59
GdS2 (Pnma) -2.027, +60
Gd15S22 (C2/m) -2.365, +62
TlSn4S8 (C2/m) -0.452, +68
Tl2S (R3) -0.319, +77
Tl2S (P3) -0.319, +77
TlSn4S5 (C2/m) -0.440, +81
Tl4SnS3 (P4/ncc) -0.350, +84
Tl2Sn3S6 (C2/m) -0.413, +85
Gd5S7 (C2/m) -2.385, +94
Tl2S (P-3m1) -0.297, +99
Gd8S11 (Cmcm) -2.384, +117
Tl5S3 (P4/n) -0.286, +117
Tl4S3 (P21/c) -0.295, +118
Tl3S2 (Pm) -0.285, +123
Tl5S3 (P4/ncc) -0.271, +132
GdS2 (P4/nmm) -1.949, +138
Gd3S4 (I-43d) -2.395, +141
TlS (I4/mcm) -0.285, +141
Tl5S3 (I4/mcm) -0.258, +146
SnS (Aem2) -0.398, +147
SnS (Aem2) -0.393, +151
TlS (P41212) -0.270, +156
TlS (R-3m) -0.246, +180
Tl7S5 (C2/m) -0.225, +186
Gd3S4 (I4/mmm) -2.315, +221
Tl2S3 (Cc) -0.151, +293
Tl3S5 (P-1) -0.148, +300
Tl2S5 (P212121) -0.147, +317
Tl (P63/mmc) 0.000, +336
Tl (Im-3m) 0.000, +336
Tl (Fm-3m) 0.002, +339
Tl (P63/mmc) 0.003, +339
Tl8Sn (I4/mmm) 0.009, +372
Tl7Sn (I4/mmm) 0.016, +382
Tl13Sn2 (P-1) 0.017, +385
Tl5Sn (P-6m2) 0.018, +394
Tl13Sn3 (Amm2) 0.015, +396
Tl4Sn (R-3m) 0.016, +400
Tl7Sn2 (P-31m) 0.019, +408
S (Fddd) 0.000, +516
S (P2/c) 0.002, +518
S (P21) 0.003, +518
S (P212121) 0.007, +522
GdS (Fm-3m) -2.310, +562
Sn (Fd-3m) 0.000, +574
Sn (I41/amd) 0.037, +610
Sn (Pm-3n) 0.063, +637
Sn (I4/mmm) 0.085, +659
GdS (P-6m2) -2.161, +711
GdTl3 (Pm-3m) -0.369, +1190
Gd2Tl3Sn3 (Pmmm) -0.444, +1204
GdSn3 (Pm-3m) -0.506, +1232
GdTl3 (P63/mmc) -0.311, +1249
Gd6TlS4 (Cmcm) -1.794, +1277
Gd5Sn13 (Immm) -0.580, +1288
Gd2Sn5 (Pmmn) -0.595, +1309
GdSn3 (Amm2) -0.416, +1322
Gd2Sn5 (Cmmm) -0.581, +1323
Gd3Sn7 (Cmmm) -0.621, +1349
Gd5Sn11 (Immm) -0.645, +1384
Gd3Tl7 (Cmmm) -0.398, +1406
GdSn2 (Cmcm) -0.682, +1444
GdSn2 (Cmmm) -0.676, +1450
GdTl2 (Cmmm) -0.419, +1548
Gd3Sn5 (Cmcm) -0.701, +1619
Gd3Sn5 (Fdd2) -0.670, +1650
Gd2Sn3 (P-1) -0.743, +1693
Gd3Tl5 (Cmcm) -0.468, +1703
Gd3Sn4 (Cmcm) -0.763, +1806
Gd5Sn3S (P63/mcm) -1.267, +1887
GdSn (Cmcm) -0.854, +2047
GdSn (Pnma) -0.841, +2061
Gd5Tl3S (P63/mcm) -0.941, +2133
Gd11Sn10 (I4/mmm) -0.866, +2147
Gd2TlSn (Fm-3m) -0.623, +2219
GdTl (P4/mmm) -0.523, +2260
GdTl (Pm-3m) -0.515, +2268
Gd5Sn4 (Pnma) -0.877, +2283
GdTl (Cmcm) -0.492, +2291
Gd4Sn3 (I-43d) -0.845, +2389
Gd5Sn3 (P63/mcm) -0.830, +2654
Gd5Sn3 (I4/mcm) -0.828, +2655
Gd3Tl2 (I4/mcm) -0.482, +2790
Gd3Tl2 (P4/mbm) -0.449, +2823
Gd2Tl (P63/mmc) -0.432, +3166
Gd3Sn (Pm-3m) -0.532, +3533
Gd3Sn (I4/mmm) -0.483, +3583
Gd3Tl (Pm-3m) -0.317, +3690
Gd3Tl (I4/mmm) -0.268, +3738
Gd (P63/mmc) 0.000, +5230
Gd (R-3m) 0.010, +5240
Gd (P63/mmc) 0.014, +5244

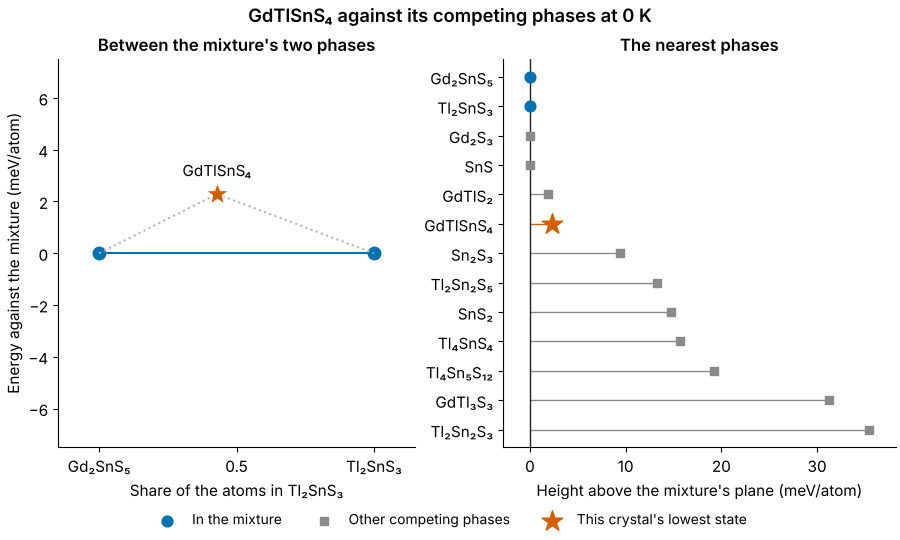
At 0 K the lowest state of GdTlSnS4 lies 2.3 meV/atom above the lowest mixture of the competing phases that were tried, which by shares of the atoms is 57% Gd2SnS5 and 43% Tl2SnS3. On the right, the lowest form of each nearby phase is set against a plane through the mixture's energies. With fewer phases than elements that plane isn't unique, so the other phases' heights depend on its choice.

## The polymorphs against temperature

A polymorph is one ordered structure, or one framework with all its orderings, and states of nearly the same structure count as one. Its free energy is its static energy, with the free energy of its own orderings if it has any, plus harmonic vibrations, which for a framework are interpolated between those of up to three orderings. The symmetry copies of a framework's lowest ordering don't count as entropy in it. Polymorphs don't mix: at each temperature the crystal takes the one of lowest free energy. The harmonic estimate flatters floppy frameworks, above all when hot, and knows nothing of melting. Orderings are worked out for only a few frameworks at most, so any other polymorph has no entropy of mixing, and its free energy is an upper bound.

Would GdTlSnS4 split into other compounds? At each temperature in K, its lowest polymorph, that polymorph's free energy in meV per atom above the products', so that it splits where this is positive, and the reaction:
0 (static): S1, +2.3; 2 GdTlSnS4 → Gd2SnS5 + Tl2SnS3
100: S1, +1.1; 2 GdTlSnS4 → Gd2SnS5 + Tl2SnS3
200: S1, -0.1; 2 GdTlSnS4 → Gd2SnS5 + Tl2SnS3
300: S1, -1.4; 2 GdTlSnS4 → Gd2SnS5 + Tl2SnS3
450: S1, -2.0; 2 GdTlSnS4 → Gd2SnS5 + Tl2SnS3
600: S1, -1.6; 2 GdTlSnS4 → Gd2SnS5 + Tl2SnS3
750: S1, -1.2; 2 GdTlSnS4 → Gd2SnS5 + Tl2SnS3
900: S1, -0.8; 2 GdTlSnS4 → Gd2SnS5 + Tl2SnS3

In this potential, at 100, 200, 300, 450, 600, 750 and 900 K GdTlSnS4 is within 5 meV/atom of Gd2SnS5 and Tl2SnS3, which is taken as too close to call. The products are the lowest mixture of the competing phases at each temperature, as ordered harmonic solids or ideal gases at 1 bar. There are no liquids, so a temperature at which a gas appears is rough. They form no solid solutions, which flatters a hot crystal. Nothing here says how fast it would split. Among the products at 0 K, Tl2SnS3 came from a known structure with an element swapped.

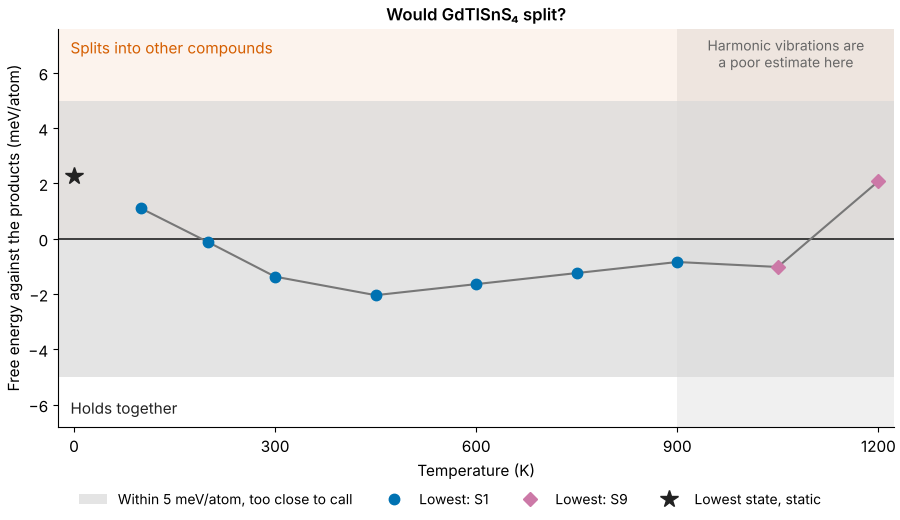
The free energy of the lowest polymorph against the lowest products at each temperature, in the learned potential with harmonic vibrations on both sides. It lies at -1.4 meV/atom at 300 K and -0.8 at 900 K. The products are Gd2SnS5 and Tl2SnS3 at 300 K, and the same at 900 K. By 1200 K they are GdTlS2, SnS and S2 gas. They form no solid solutions, and nothing is allowed to melt.
